# The statistical mechanics of HgXe2F6

The nominal charges in HgXe2F6 are Hg +2, Xe +2 and F -1. This works out the orderings within each of its polymorphs, which polymorph is lowest at each temperature, and whether it would split into other compounds. These energies come from a learned interatomic potential, not from DFT, and are for static structures at zero pressure. Heights are in meV per atom above the lowest state that the search found. A structure is given by its space group, its conventional cell in Å and degrees, and one atom of each site, with its Wyckoff position and fractional coordinates. Wave vectors and meshes refer to the primitive cell that was calculated, which isn't always the one printed. An atom's neighbours are those within 1.2 times the distance of its nearest, with each distance scaled by the two atoms' covalent radii, and any within the sum of those radii.

## Exchanges

The energy in eV to exchange two atoms and relax, from the cheapest to the dearest exchange tried:
In S1, in a cell of 54 atoms: Xe with Hg, 0.39 to 0.78.
In S2, in a cell of 54 atoms: Xe with Hg, 0.38 to 0.76.
In S3, in a cell of 54 atoms: Xe with Hg, 0.40 to 0.84.
In S4, in a cell of 36 atoms: Xe with Hg, 0.02 to 0.38.
In S5, in a cell of 36 atoms: Xe with Hg, -0.02 to 0.70.
In S6, in a cell of 36 atoms: Xe with Hg, 0.00 to 0.69.
In S7, in a cell of 54 atoms: Xe with Hg, 0.09 to 0.52.
In S8, in a cell of 36 atoms: Xe with Hg, 0.32 to 0.69.
In S9, in a cell of 54 atoms: Xe with Hg, 0.01 to 0.71.
In S10, in a cell of 54 atoms: Xe with Hg, 0.25 to 0.74.
In S11, in a cell of 54 atoms: Xe with Hg, 0.01 to 0.69.
In S12, in a cell of 54 atoms: Xe with Hg, 0.01 to 0.73.

## Competing phases

32 phases of these elements were relaxed in the same potential. They are known or predicted structures, some with an element swapped. The lowest mixture of them with the composition HgXe2F6, by shares of the atoms, with formation energies in eV per atom:
0.6667 of XeF2 (I4/mmm), -0.4958
0.3333 of HgF2 (Fm-3m), -1.5094
The mixture's formation energy is -0.8336 and that of the lowest state of HgXe2F6 is -0.8173 eV per atom, so the crystal lies 16.3 meV/atom above the mixture at 0 K, without zero-point energy. At 0 K in this potential, HgXe2F6 is unstable against decomposition into XeF2 and HgF2. A competing phase that the list lacks would raise that height.

Other phases, with the space group that each started in, its formation energy in eV per atom and its height in meV per atom above that mixture's plane, which isn't unique, as the mixture has fewer phases than elements:
Xe (Fm-3m) 0.000, 0
Xe (P63/mmc) 0.000, 0
HgF2 (Pnma) -1.502, +7
XeF2 (P42/mnm) -0.465, +31
XeF3 (P21/c) -0.503, +55
XeF4 (P21/c) -0.511, +84
XeF6 (P21) -0.461, +176
XeF6 (P21/c) -0.460, +178
Hg2F5 (P-1) -1.211, +189
HgF4 (Cmce) -0.847, +356
HgF3 (Pm-3m) -0.958, +360
HgF4 (Fddd) -0.841, +362
HgF (I4/mmm) -1.246, +646
F2 (C2/c) 0.000, +744
F2 (Cmce) 0.001, +744
F2 (C2/m) 0.002, +746
Hg3F2 (Fdd2) -0.926, +1196
Hg2F (P1) -0.741, +1534
Hg8F (I4/mmm) -0.221, +2565
Hg (P-1) 0.000, +3041
Hg (I4/mmm) 0.004, +3045
Hg (P6/mmm) 0.006, +3047
Hg (R-3m) 0.011, +3052

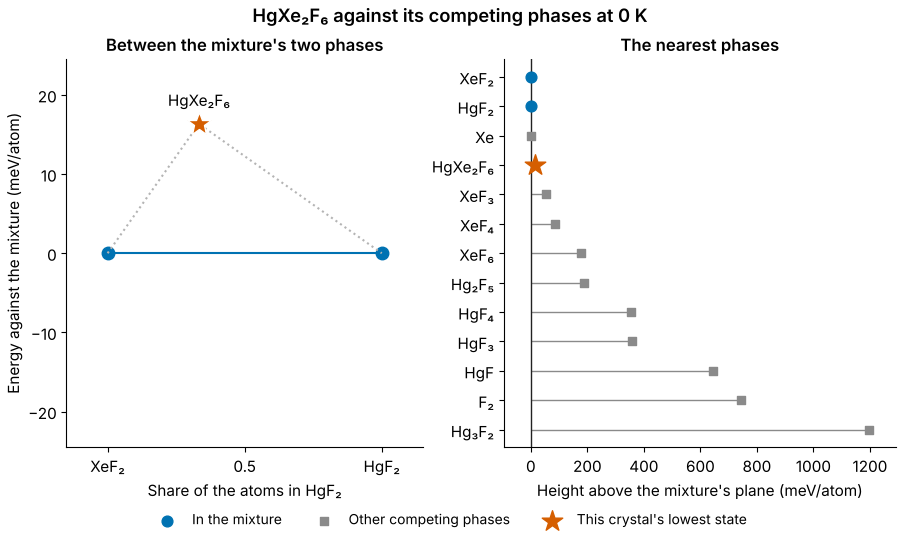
At 0 K the lowest state of HgXe2F6 lies 16.3 meV/atom above the lowest mixture of the competing phases that were tried, which by shares of the atoms is 67% XeF2 and 33% HgF2. On the right, the lowest form of each nearby phase is set against a plane through the mixture's energies. With fewer phases than elements that plane isn't unique, so the other phases' heights depend on its choice.

## The polymorphs against temperature

A polymorph is one ordered structure, or one framework with all its orderings, and states of nearly the same structure count as one. Its free energy is its static energy, with the free energy of its own orderings if it has any, plus harmonic vibrations, which for a framework are interpolated between those of up to three orderings. The symmetry copies of a framework's lowest ordering don't count as entropy in it. Polymorphs don't mix: at each temperature the crystal takes the one of lowest free energy. The harmonic estimate flatters floppy frameworks, above all when hot, and knows nothing of melting. Orderings are worked out for only a few frameworks at most, so any other polymorph has no entropy of mixing, and its free energy is an upper bound.

The polymorphs in order of free energy at 300 K, with the space group (at a tolerance of its own, so it can differ from the other tables') and the volume in Å³/atom of the lowest state, and the energy in meV per atom above the products: static, and then the free energy at 100, 300, 600 and 900 K:
S1, Pmn21, 18.39: +16.4; +16.4, +14.3, +82.8, +188.3
S2, Pm, 18.33: +17.9; +18.0, +16.1, +84.8, +190.6
S3, P1, 18.12: +20.1; +20.3, +19.3, +89.1, +196.0
S4, Pmn21, 18.48: +20.4; +21.0, +20.0, +90.0, +197.1
S12, P1, 18.53: +23.5; +23.3, +20.5, +87.9, +192.4
S7, P1, 18.44: +22.5; +22.7, +20.8, +89.5, +195.2
S9, Pm, 18.62: +23.3; +23.3, +20.9, +88.8, +193.9
S5, P1, 18.45: +21.6; +22.1, +21.0, +91.0, +197.9
S10, Pm, 18.53: +23.5; +23.4, +21.0, +89.0, +194.1
S11, P1, 18.64: +23.5; +23.5, +21.1, +89.1, +194.2
S13, Pm, 18.64: +23.5; +23.5, +21.2, +89.3, +194.4
S6, Pm, 18.44: +21.7; +22.3, +21.3, +91.4, +198.5
S16, Pm, 18.58: +24.4; +24.1, +21.4, +88.8, +193.3
S8, Pmn21, 18.41: +22.8; +23.4, +22.7, +93.2, +200.7
S24, Cmce, 18.37: +25.9; +25.7, +23.0, +90.5, +195.0
S53, P1, 18.88: +30.8; +29.3, +24.0, +87.5, +188.2
S44, Pc, 18.71: +29.9; +28.8, +24.0, +88.3, +189.8
S79, Aea2, 18.89: +31.9; +30.7, +26.0, +90.5, +192.0
S95, Pc, 18.90: +32.6; +31.4, +26.4, +90.5, +191.6
S433, P-1, 19.19: +44.5; +42.0, +34.7, +95.1, +192.6 (its lowest state is S427; soft modes, so its free energy is rough)
S281, P-1, 19.01: +40.6; +40.6, +38.4, +106.7, +212.1
S391, P-1, 18.89: +43.9; +44.3, +42.6, +111.6, +217.8

Would HgXe2F6 split into other compounds? At each temperature in K, its lowest polymorph, that polymorph's free energy in meV per atom above the products', so that it splits where this is positive, and the reaction:
0 (static): S1, +16.3; HgXe2F6 → 2 XeF2 + HgF2
100: S1, +16.4; HgXe2F6 → 2 XeF2 + HgF2
200: S1, +15.3; HgXe2F6 → 2 XeF2 + HgF2
300: S1, +14.3; HgXe2F6 → 2 XeF2 + HgF2
450: S1, +34.7; HgXe2F6 → HgF2 + 2 XeF2 (gas)
600: S1, +82.8; HgXe2F6 → HgF2 + 2 XeF2 (gas)
750: S1, +129.8; HgXe2F6 → HgF2 + 2 XeF2 (gas)
900: S53, +188.2; HgXe2F6 → HgF2 (gas) + 2 XeF2 (gas)

In this potential, at 100, 200 and 300 K HgXe2F6 is unstable, and would split into HgF2 and XeF2; at 450, 600 and 750 K it is unstable, and would split into HgF2 and XeF2 gas; at 900 K it is unstable, and would split into HgF2 gas and XeF2 gas. The products are the lowest mixture of the competing phases at each temperature, as ordered harmonic solids or ideal gases at 1 bar. There are no liquids, so a temperature at which a gas appears is rough. They form no solid solutions, which flatters a hot crystal. Nothing here says how fast it would split. XeF2 had over 1% of imaginary modes in a small supercell, which were counted as real, so the products' free energy is rough.

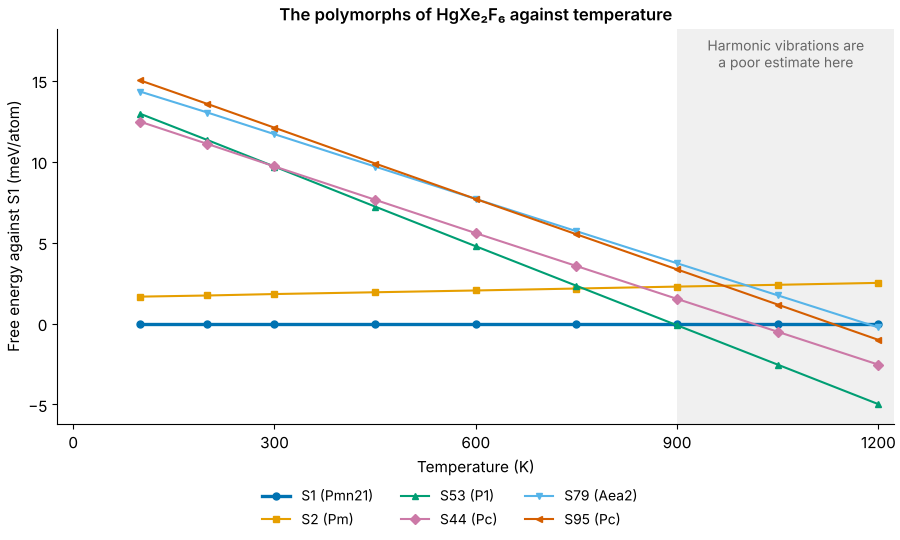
The free energies of the 6 polymorphs that come nearest to the lowest at some temperature up to 900 K, each with harmonic vibrations and any orderings of its own. The lowest is S1 from 100 to 750 K and S53 at 900 K. The next is S2 at 300 K, 1.8 meV/atom higher, and S1 at 900 K, 0.1 meV/atom higher.

